# The defects' optical transitions: CsZnCuF4, polymorph S1

The nominal charges in CsZnCuF4 are Cs +1, Zn +2, Cu +1 and F -1.

Light moves an electron faster than the atoms can follow. So a defect absorbs at its level's distance from a band plus the energy by which its new charge then relaxes, and emits at that distance less the relaxation of its old one. Each of those relaxation energies needs one charge calculated with the atoms where the other charge had left them.

The supercell of 56 atoms, the settings of VASP's r²SCAN+rVV10, the formation energy and the crystal's chemical potentials are those of the native point defects. There the perfect cell's energy was −570.0062 eV, and HSE06's band edges gave E_v = 0.279 eV and a gap of 3.13 eV.

In such a cell the atoms screen the old charge q′, and only the electrons screen the new one, q. A unit charge's images cost 0.7619 eV with the electronic permittivity (as DFT gave it for the dielectric response, with principal values of 2.59, 2.82 and 2.94) and 0.3124 eV with the static one, so the relaxed atoms hold a charge p = −q′(1 − 0.3124/0.7619). After Gake, Kumagai, Freysoldt and Oba, the correction is then the old charge's own, less 0.7619(q′ + p)², plus 0.7619(q + p)², less (q + p)C + (q − q′)C′. C is the constant by which the sudden change of potential at the far atoms differs from a point charge's, and C′ is the old charge's such constant, from its table. That point charge is put on the atom with the largest share of the orbital, if that is over a quarter, and otherwise on the defect. A transition's error bar has those two constants' scatter and the two states' change with k. Levels in the gap were taken with common defects first. The list needn't be complete, and some of its defects may be rare.

## The F interstitial (0/−1)

Among the native defects, the two relaxed states gave these values.

| State | E_defect − E_perfect (eV) | Far atoms' constant (V) | E_corr (eV) | E_f against the pure elements, at E_F = 0 (eV) |
|---|---|---|---|---|
| F interstitial at 0 | −5.892 | 0.000 | 0.000 | −3.04 |
| F interstitial at −1 | −4.138 | −0.039 | 0.274 | −1.29 |

At charge 0, with the atoms of charge −1, VASP ended with these iterations and levels, in eV.

```
       N       E                     dE             d eps       ncg     rms          rms(c)
DAV:   1    -0.575306244008E+03   -0.57531E+03   -0.67839E-03   560   0.270E-01    0.640E-01
DAV:   2    -0.575305901993E+03    0.34202E-03   -0.93116E-04   568   0.147E-01    0.413E-01
DAV:   3    -0.575305820600E+03    0.81393E-04   -0.38680E-04   560   0.644E-02
   1 F= -.57530582E+03 E0= -.57530573E+03  d E =-.178021E-03  mag=     1.0000

  free  energy   TOTEN  =      -575.30582060 eV
  energy  without entropy=     -575.30564258  energy(sigma->0) =     -575.30573159

 spin component 1
 k-point     1 :       0.2300   -0.2300   -0.2500
  band No.  band energies     occupation
    239      -0.0775      1.00000
    240       0.0085      1.00000
    241       0.1889      1.00000
    242       0.3328      1.00000
    243       0.3964      1.00000
    244       0.5049      1.00000
    245       2.8072      0.00000
    246       3.2706      0.00000
    247       3.4208      0.00000
    248       3.8178      0.00000
    249       4.3366      0.00000
    250       4.4955      0.00000
 spin component 2
 k-point     1 :       0.2300   -0.2300   -0.2500
  band No.  band energies     occupation
    238       0.0520      1.00000
    239       0.1664      1.00000
    240       0.3938      1.00000
    241       0.6673      1.00000
    242       0.8238      1.00000
    243       0.8532      0.99802
    244       0.9347      0.00198
    245       2.9221      0.00000
    246       3.3474      0.00000
    247       3.5155      0.00000
    248       3.8853      0.00000
    249       4.3512      0.00000
```

This single point took 10 min of wall time on 16 CPU cores. Its potentials at the atoms were these, and are compared with those of the old charge's relaxed cell. Its atoms are F 1 to 33, Cu 34 to 41, Zn 42 to 49 and Cs 50 to 57.

```
       1 -82.7899       2 -82.7906       3 -82.8131       4 -82.5316       5 -81.9497
       6 -81.9298       7 -81.9591       8 -82.0016       9 -81.7058      10 -81.8632
      11 -82.9636      12 -82.8030      13 -82.9569      14 -81.8546      15 -81.8485
      16 -82.5998      17 -82.7089      18 -83.0354      19 -82.7455      20 -82.6749
      21 -82.0625      22 -82.0116      23 -82.0433      24 -82.0667      25 -81.8155
      26 -81.7934      27 -83.0559      28 -83.0259      29 -82.8946      30 -81.8283
      31 -81.8614      32 -82.5619      33 -81.4308      34 -74.8564      35 -74.9666
      36 -74.8740      37 -74.8272      38 -74.8545      39 -74.6632      40 -74.4437
      41 -74.5958      42 -41.2817      43 -41.2570      44 -41.7923      45 -41.8530
      46 -41.2607      47 -41.3097      48 -41.8462      49 -41.9337      50 -53.5080
      51 -53.9137      52 -54.2254      53 -53.6812      54 -53.9545      55 -53.9689
      56 -54.2335      57 -54.2929
```

Here p = 0.590, and C = 0.302 V with a scatter of 0.248 V, so the correction is 0.274 − 0.7619 × (−0.410)² + 0.7619 × (0.590)² − (0.590)(0.302) − (+1)(−0.039) = +0.271 eV. Charge 0 then relaxes by (−575.3057 + (0.271)) − (−575.8986 + (0.000)) = 0.86 eV.

At charge −1, with the atoms of charge 0, VASP ended with these iterations and levels, in eV.

```
       N       E                     dE             d eps       ncg     rms          rms(c)
DAV:   1    -0.573332671951E+03   -0.57333E+03   -0.52407E-03   296   0.178E-01    0.204E+00
DAV:   2    -0.573331107941E+03    0.15640E-02   -0.12121E-02   296   0.213E-01    0.827E-01
DAV:   3    -0.573330610270E+03    0.49767E-03   -0.90023E-04   280   0.138E-01
   1 F= -.57333061E+03 E0= -.57332736E+03  d E =-.650219E-02

  free  energy   TOTEN  =      -573.33061027 eV
  energy  without entropy=     -573.32410808  energy(sigma->0) =     -573.32735917

 k-point     1 :       0.2300   -0.2300   -0.2500
  band No.  band energies     occupation
    239       1.5132      2.00000
    240       1.7063      2.00000
    241       1.7448      2.00000
    242       2.0327      2.00000
    243       2.0952      2.00000
    244       3.1294      1.88534
    245       3.1740      0.11466
    246       3.6372      0.00000
    247       3.8132      0.00000
    248       4.2049      0.00000
    249       4.6298      0.00000
    250       5.0296      0.00000
```

This single point took 31 min of wall time on 16 CPU cores. Its potentials at the atoms were these, and are compared with those of the old charge's relaxed cell. Its atoms are F 1 to 33, Cu 34 to 41, Zn 42 to 49 and Cs 50 to 57.

```
       1 -82.5137       2 -82.2980       3 -82.4802       4 -81.5699       5 -82.3832
       6 -82.1529       7 -82.1594       8 -82.2504       9 -81.9610      10 -82.1710
      11 -82.8387      12 -82.1742      13 -82.8087      14 -82.0261      15 -82.2254
      16 -81.7238      17 -82.6882      18 -82.9886      19 -82.8331      20 -82.8238
      21 -82.2807      22 -82.1999      23 -82.0911      24 -82.3804      25 -82.0613
      26 -82.1470      27 -82.9827      28 -82.9059      29 -82.8338      30 -82.2172
      31 -82.2498      32 -82.5216      33 -81.1868      34 -73.4489      35 -74.4140
      36 -73.8766      37 -72.4297      38 -74.6324      39 -74.4294      40 -74.2306
      41 -74.0785      42 -41.6195      43 -41.6488      44 -41.7355      45 -41.8665
      46 -41.5982      47 -41.5253      48 -41.7395      49 -42.0110      50 -53.6615
      51 -54.0305      52 -54.3903      53 -54.0706      54 -53.9505      55 -54.1350
      56 -54.5032      57 -54.3948
```

Here p = 0.000, and C = −0.188 V with a scatter of 0.171 V, so the correction is 0.000 − 0.7619 × (0.000)² + 0.7619 × (−1.000)² − (−1.000)(−0.188) − (−1)(0.000) = +0.574 eV. Charge −1 then relaxes by (−573.3274 + (0.574)) − (−574.1438 + (0.274)) = 1.12 eV.

The level is the difference of the two formation energies, −1.29 − (−3.04) = 1.75 eV above the valence band. Between the two relaxed structures the atoms move by ΔQ = √(Σ m Δr²) = 11.31 amu^½ Å, and the furthest by 0.73 Å. ΔQ counts only the supercell's atoms, so the frequency takes the relaxation energies E′ before any correction, 0.593 eV at charge 0 and 0.816 eV at −1. Taking that one coordinate as harmonic, ħω = ħ√(2E′)/ΔQ is then 6.2 and 7.3 meV. The Huang–Rhys factors, the corrected energies over those, are 138.8 and 152.9. An emission band's width is √(8 ln 2) S_g ħω_g √(coth(ħω_e/2kT)/S_e), where g is the state that it ends in and e the one that it starts from.

| The carrier comes from or goes to the | Zero-phonon line (eV) | Absorption (eV) | Emission (eV) | Width at 300 K (eV) |
|---|---|---|---|---|
| conduction band | 3.13 − 1.75 = 1.38 | 1.38 + 0.86 = 2.25 ± 0.16 | 1.38 − 1.12 = 0.27 ± 0.18 | 0.64 |
| valence band | 1.75 | 1.75 + 1.12 = 2.87 ± 0.18 | 1.75 − 0.86 = 0.89 ± 0.16 | 0.44 |

## The F interstitial (+1/0)

Among the native defects, the two relaxed states gave these values.

| State | E_defect − E_perfect (eV) | Far atoms' constant (V) | E_corr (eV) | E_f against the pure elements, at E_F = 0 (eV) |
|---|---|---|---|---|
| F interstitial at +1 | −7.096 | 0.077 | 0.236 | −3.72 |
| F interstitial at 0 | −5.892 | 0.000 | 0.000 | −3.04 |

At charge +1, with the atoms of charge 0, VASP ended with these iterations and levels, in eV.

```
       N       E                     dE             d eps       ncg     rms          rms(c)
DAV:   1    -0.576971301936E+03   -0.57697E+03   -0.36403E-03   576   0.118E-01    0.492E-01
DAV:   2    -0.576971118413E+03    0.18352E-03   -0.60123E-04   560   0.112E-01    0.272E-01
DAV:   3    -0.576971072765E+03    0.45648E-04   -0.21103E-04   560   0.471E-02
   1 F= -.57697107E+03 E0= -.57696814E+03  d E =-.586695E-02  mag=     2.0000

  free  energy   TOTEN  =      -576.97107277 eV
  energy  without entropy=     -576.96520581  energy(sigma->0) =     -576.96813929

 spin component 1
 k-point     1 :       0.2300   -0.2300   -0.2500
  band No.  band energies     occupation
    239      -0.2487      1.00000
    240      -0.2144      1.00000
    241      -0.1438      1.00000
    242       0.1781      1.00000
    243       0.2553      1.00000
    244       0.3373      1.00000
    245       2.6668      0.00000
    246       3.1221      0.00000
    247       3.4740      0.00000
    248       3.9883      0.00000
    249       4.5015      0.00000
    250       4.7468      0.00000
 spin component 2
 k-point     1 :       0.2300   -0.2300   -0.2500
  band No.  band energies     occupation
    237      -0.2214      1.00000
    238      -0.1771      1.00000
    239      -0.1247      1.00000
    240       0.3602      1.00000
    241       0.6372      1.00000
    242       0.8277      0.87363
    243       0.8600      0.12637
    244       1.1531      0.00000
    245       2.8346      0.00000
    246       3.2405      0.00000
    247       3.5399      0.00000
    248       4.0243      0.00000
```

This single point took 12 min of wall time on 16 CPU cores. Its potentials at the atoms were these, and are compared with those of the old charge's relaxed cell. Its atoms are F 1 to 33, Cu 34 to 41, Zn 42 to 49 and Cs 50 to 57.

```
       1 -82.7835       2 -82.7745       3 -82.7574       4 -82.4957       5 -81.9561
       6 -81.8996       7 -81.8532       8 -81.9743       9 -81.6972      10 -81.7150
      11 -82.9850      12 -82.6863      13 -82.9010      14 -82.7630      15 -82.1736
      16 -82.6313      17 -82.5887      18 -82.9674      19 -82.6856      20 -82.7638
      21 -81.9952      22 -81.9799      23 -81.9168      24 -81.9430      25 -81.7477
      26 -81.8497      27 -82.9991      28 -82.9706      29 -83.0552      30 -81.9064
      31 -81.9360      32 -82.4996      33 -82.6666      34 -75.4121      35 -74.7577
      36 -75.3806      37 -76.3613      38 -75.0361      39 -75.0298      40 -74.7468
      41 -74.7115      42 -41.1996      43 -41.1807      44 -41.7896      45 -41.7467
      46 -41.3561      47 -41.3342      48 -41.7562      49 -41.7970      50 -53.5749
      51 -53.7771      52 -54.1000      53 -53.8700      54 -53.8378      55 -53.9628
      56 -53.9963      57 -54.0199
```

Here p = 0.000, and C = 0.260 V with a scatter of 0.216 V, so the correction is 0.000 − 0.7619 × (0.000)² + 0.7619 × (1.000)² − (1.000)(0.260) − (+1)(0.000) = +0.502 eV. Charge +1 then relaxes by (−576.9681 + (0.502)) − (−577.1019 + (0.236)) = 0.40 eV.

At charge 0, with the atoms of charge +1, VASP ended with these iterations and levels, in eV.

```
       N       E                     dE             d eps       ncg     rms          rms(c)
DAV:   1    -0.575738751022E+03   -0.57574E+03   -0.15703E-03   592   0.170E-01    0.206E-01
DAV:   2    -0.575738749409E+03    0.16125E-05   -0.49429E-04   560   0.101E-01    0.168E-01
DAV:   3    -0.575738735056E+03    0.14354E-04   -0.15366E-04   560   0.409E-02
   1 F= -.57573874E+03 E0= -.57573874E+03  d E =-.276324E-15  mag=     1.0000

  free  energy   TOTEN  =      -575.73873506 eV
  energy  without entropy=     -575.73873506  energy(sigma->0) =     -575.73873506

 spin component 1
 k-point     1 :       0.2300   -0.2300   -0.2500
  band No.  band energies     occupation
    239       0.4860      1.00000
    240       0.5825      1.00000
    241       0.8077      1.00000
    242       1.0101      1.00000
    243       1.2374      1.00000
    244       1.3465      1.00000
    245       3.2675      0.00000
    246       3.7299      0.00000
    247       3.9151      0.00000
    248       4.2771      0.00000
    249       4.7199      0.00000
    250       5.0374      0.00000
 spin component 2
 k-point     1 :       0.2300   -0.2300   -0.2500
  band No.  band energies     occupation
    238       0.5753      1.00000
    239       0.6017      1.00000
    240       0.8801      1.00000
    241       1.0346      1.00000
    242       1.2632      1.00000
    243       1.7620      1.00000
    244       2.0178      0.00000
    245       3.2895      0.00000
    246       3.7700      0.00000
    247       3.9464      0.00000
    248       4.2986      0.00000
    249       4.7226      0.00000
```

This single point took 6 min of wall time on 16 CPU cores. Its potentials at the atoms were these, and are compared with those of the old charge's relaxed cell. Its atoms are F 1 to 33, Cu 34 to 41, Zn 42 to 49 and Cs 50 to 57.

```
       1 -82.4062       2 -82.4097       3 -82.3852       4 -82.3985       5 -82.2019
       6 -82.1300       7 -82.0916       8 -82.1802       9 -81.9950      10 -82.0663
      11 -82.7267      12 -82.3637      13 -82.8993      14 -82.6855      15 -82.1306
      16 -82.4273      17 -82.5851      18 -82.8340      19 -82.6365      20 -82.6685
      21 -82.1845      22 -82.2427      23 -82.1172      24 -82.1410      25 -82.0598
      26 -82.1400      27 -82.9712      28 -82.8811      29 -82.8373      30 -82.0327
      31 -82.1774      32 -82.3791      33 -82.1554      34 -74.1454      35 -74.4676
      36 -74.0882      37 -75.1881      38 -74.5260      39 -74.4159      40 -74.0524
      41 -73.8742      42 -41.4836      43 -41.5314      44 -41.8304      45 -41.7749
      46 -41.6216      47 -41.4934      48 -41.8271      49 -41.8306      50 -53.7139
      51 -53.8322      52 -54.2677      53 -54.0499      54 -53.9196      55 -54.0272
      56 -54.2738      57 -54.3829
```

Here p = −0.590, and C = −0.231 V with a scatter of 0.170 V, so the correction is 0.236 − 0.7619 × (0.410)² + 0.7619 × (−0.590)² − (−0.590)(−0.231) − (−1)(0.077) = +0.313 eV. Charge 0 then relaxes by (−575.7387 + (0.313)) − (−575.8986 + (0.000)) = 0.47 eV.

The level is the difference of the two formation energies, −3.04 − (−3.72) = 0.69 eV above the valence band. It is doubtful, and so are its bands: at +1 a hole lies at the supercell's band edge, so it may be free, and that charge no state of its own. Between the two relaxed structures the atoms move by ΔQ = √(Σ m Δr²) = 2.84 amu^½ Å, and the furthest by 0.12 Å. ΔQ counts only the supercell's atoms, so the frequency takes the relaxation energies E′ before any correction, 0.134 eV at charge +1 and 0.160 eV at 0. Taking that one coordinate as harmonic, ħω = ħ√(2E′)/ΔQ is then 11.8 and 12.9 meV. The Huang–Rhys factors, the corrected energies over those, are 34.0 and 36.7. An emission band's width is √(8 ln 2) S_g ħω_g √(coth(ħω_e/2kT)/S_e), where g is the state that it ends in and e the one that it starts from.

| The carrier comes from or goes to the | Zero-phonon line (eV) | Absorption (eV) | Emission (eV) | Width at 300 K (eV) |
|---|---|---|---|---|
| conduction band | 3.13 − 0.69 = 2.45 | 2.45 + 0.40 = 2.85 ± 0.22 | 2.45 − 0.47 = 1.97 ± 0.20 | 0.40 |
| valence band | 0.69 | 0.69 + 0.47 = 1.16 ± 0.20 | 0.69 − 0.40 = 0.29 ± 0.22 | 0.31 |

## The Cu-on-Zn antisite (0/−1)

Among the native defects, the two relaxed states gave these values.

| State | E_defect − E_perfect (eV) | Far atoms' constant (V) | E_corr (eV) | E_f against the pure elements, at E_F = 0 (eV) |
|---|---|---|---|---|
| Cu-on-Zn antisite at 0 | 0.320 | 0.000 | 0.000 | 2.29 |
| Cu-on-Zn antisite at −1 | 2.634 | −0.094 | 0.218 | 4.55 |

At charge 0, with the atoms of charge −1, VASP ended with these iterations and levels, in eV.

```
       N       E                     dE             d eps       ncg     rms          rms(c)
DAV:   1    -0.569266237807E+03   -0.56927E+03   -0.14267E-02   648   0.318E-01    0.134E+00
DAV:   2    -0.569265121488E+03    0.11163E-02   -0.28989E-03   568   0.209E-01    0.579E-01
DAV:   3    -0.569265120091E+03    0.13965E-05   -0.95479E-04   576   0.109E-01
   1 F= -.56926512E+03 E0= -.56926275E+03  d E =-.474586E-02  mag=     1.0000

  free  energy   TOTEN  =      -569.26512009 eV
  energy  without entropy=     -569.26037423  energy(sigma->0) =     -569.26274716

 spin component 1
 k-point     1 :       0.2300   -0.2300   -0.2500
  band No.  band energies     occupation
    235       0.3430      1.00000
    236       0.4054      1.00000
    237       0.4734      1.00000
    238       0.6287      1.00000
    239       0.8474      1.00000
    240       0.8790      1.00000
    241       2.9839      0.00000
    242       3.3530      0.00000
    243       3.6810      0.00000
    244       3.8710      0.00000
    245       4.3612      0.00000
    246       4.4811      0.00000
 spin component 2
 k-point     1 :       0.2300   -0.2300   -0.2500
  band No.  band energies     occupation
    234       0.4532      1.00000
    235       0.4818      1.00000
    236       0.5030      1.00000
    237       0.8077      1.00000
    238       0.9313      1.00000
    239       1.0244      0.90593
    240       1.0616      0.09407
    241       3.0298      0.00000
    242       3.4087      0.00000
    243       3.6934      0.00000
    244       3.9034      0.00000
    245       4.3738      0.00000
```

This single point took 10 min of wall time on 16 CPU cores. Its potentials at the atoms were these, and are compared with those of the old charge's relaxed cell. Its atoms are F 1 to 32, Cu 33 to 41, Zn 42 to 48 and Cs 49 to 56.

```
       1 -82.5600       2 -82.9613       3 -82.5791       4 -82.3818       5 -82.0244
       6 -82.2818       7 -82.2405       8 -81.9406       9 -81.7319      10 -81.7799
      11 -82.8773      12 -83.1619      13 -83.2091      14 -81.6677      15 -81.7737
      16 -82.6759      17 -82.5388      18 -82.8763      19 -82.5619      20 -82.6675
      21 -81.9684      22 -82.0020      23 -81.9962      24 -81.9923      25 -81.7371
      26 -81.6549      27 -82.9423      28 -82.8890      29 -82.9174      30 -81.6701
      31 -81.8248      32 -82.3389      33 -74.8477      34 -74.8519      35 -74.4489
      36 -74.1031      37 -75.3727      38 -74.7528      39 -74.7465      40 -74.4460
      41 -74.1660      42 -41.3138      43 -41.3101      44 -41.7494      45 -41.1631
      46 -41.1688      47 -41.7666      48 -41.7496      49 -53.9956      50 -54.0198
      51 -54.1488      52 -54.2234      53 -53.9911      54 -53.8423      55 -54.0313
      56 -54.2227
```

Here p = 0.590, and C = 0.190 V with a scatter of 0.155 V, so the correction is 0.218 − 0.7619 × (−0.410)² + 0.7619 × (0.590)² − (0.590)(0.190) − (+1)(−0.094) = +0.338 eV. Charge 0 then relaxes by (−569.2627 + (0.338)) − (−569.6858 + (0.000)) = 0.76 eV.

At charge −1, with the atoms of charge 0, VASP ended with these iterations and levels, in eV.

```
       N       E                     dE             d eps       ncg     rms          rms(c)
...
DAV:  11    -0.566884999323E+03    0.25059E-01   -0.12832E-02   848   0.911E-01    0.734E-01
DAV:  12    -0.566881747041E+03    0.32523E-02   -0.55017E-03   760   0.344E-01    0.452E-01
DAV:  13    -0.566881459507E+03    0.28753E-03   -0.77860E-04   480   0.113E-01    0.421E-01
DAV:  14    -0.566879740593E+03    0.17189E-02   -0.26861E-03   736   0.534E-01    0.315E-01
DAV:  15    -0.566879723009E+03    0.17584E-04   -0.14423E-03   640   0.149E-01    0.200E-01
DAV:  16    -0.566879723915E+03   -0.90602E-06   -0.16349E-04   344   0.183E-01
   1 F= -.56687972E+03 E0= -.56687892E+03  d E =-.160729E-02

  free  energy   TOTEN  =      -566.87972392 eV
  energy  without entropy=     -566.87811663  energy(sigma->0) =     -566.87892027

 k-point     1 :       0.2300   -0.2300   -0.2500
  band No.  band energies     occupation
    235       1.2586      2.00000
    236       2.0901      2.00000
    237       2.1250      2.00000
    238       2.1358      2.00000
    239       2.6900      2.00000
    240       3.2477      1.97848
    241       3.3127      0.02152
    242       3.8733      0.00000
    243       3.9056      0.00000
    244       4.1278      0.00000
    245       4.6340      0.00000
    246       4.6447      0.00000
```

This single point took 2 min of wall time on 16 CPU cores. Its potentials at the atoms were these, and are compared with those of the old charge's relaxed cell. Its atoms are F 1 to 32, Cu 33 to 41, Zn 42 to 48 and Cs 49 to 56.

```
       1 -82.5936       2 -82.8491       3 -82.6895       4 -81.8894       5 -82.2799
       6 -81.4066       7 -81.4123       8 -82.3804       9 -82.0094      10 -81.9436
      11 -82.9072      12 -82.4302      13 -82.4700      14 -82.0244      15 -81.9769
      16 -82.6949      17 -82.6197      18 -82.9094      19 -82.6873      20 -82.7362
      21 -82.3938      22 -82.2908      23 -82.2785      24 -82.2603      25 -82.0231
      26 -82.1316      27 -82.8493      28 -82.8750      29 -82.8813      30 -81.8897
      31 -82.0136      32 -81.7770      33 -74.2970      34 -74.2905      35 -73.9178
      36 -73.8741      37 -72.0890      38 -74.4148      39 -74.4320      40 -73.9150
      41 -73.9649      42 -41.3704      43 -41.3775      44 -42.0041      45 -41.6139
      46 -41.6124      47 -41.9763      48 -41.9987      49 -53.9245      50 -53.9402
      51 -54.4097      52 -54.3542      53 -53.9195      54 -54.1345      55 -54.5132
      56 -54.3716
```

Here p = 0.000, and C = −0.161 V with a scatter of 0.123 V, so the correction is 0.000 − 0.7619 × (0.000)² + 0.7619 × (−1.000)² − (−1.000)(−0.161) − (−1)(0.000) = +0.600 eV. Charge −1 then relaxes by (−566.8789 + (0.600)) − (−567.3717 + (0.218)) = 0.87 eV.

The level is the difference of the two formation energies, 4.55 − (2.29) = 2.25 eV above the valence band. Between the two relaxed structures the atoms move by ΔQ = √(Σ m Δr²) = 5.05 amu^½ Å, and the furthest by 0.26 Å. ΔQ counts only the supercell's atoms, so the frequency takes the relaxation energies E′ before any correction, 0.423 eV at charge 0 and 0.493 eV at −1. Taking that one coordinate as harmonic, ħω = ħ√(2E′)/ΔQ is then 11.8 and 12.7 meV. The Huang–Rhys factors, the corrected energies over those, are 64.6 and 68.8. An emission band's width is √(8 ln 2) S_g ħω_g √(coth(ħω_e/2kT)/S_e), where g is the state that it ends in and e the one that it starts from.

| The carrier comes from or goes to the | Zero-phonon line (eV) | Absorption (eV) | Emission (eV) | Width at 300 K (eV) |
|---|---|---|---|---|
| conduction band | 3.13 − 2.25 = 0.88 | 0.88 + 0.76 = 1.64 ± 0.11 | 0.88 − 0.87 = 0.01 ± 0.13 | 0.54 |
| valence band | 2.25 | 2.25 + 0.87 = 3.13 ± 0.13 | 2.25 − 0.76 = 1.49 ± 0.11 | 0.44 |

## The Cu-on-Zn antisite (+1/0)

Among the native defects, the two relaxed states gave these values.

| State | E_defect − E_perfect (eV) | Far atoms' constant (V) | E_corr (eV) | E_f against the pure elements, at E_F = 0 (eV) |
|---|---|---|---|---|
| Cu-on-Zn antisite at +1 | −0.833 | 0.115 | 0.197 | 1.61 |
| Cu-on-Zn antisite at 0 | 0.320 | 0.000 | 0.000 | 2.29 |

At charge +1, with the atoms of charge 0, VASP ended with these iterations and levels, in eV.

```
       N       E                     dE             d eps       ncg     rms          rms(c)
DAV:   1    -0.570693533590E+03   -0.57069E+03   -0.17377E-03   552   0.291E-01    0.290E-01
DAV:   2    -0.570693469587E+03    0.64004E-04   -0.52225E-04   568   0.834E-02    0.217E-01
DAV:   3    -0.570693443868E+03    0.25719E-04   -0.14294E-04   576   0.505E-02
   1 F= -.57069344E+03 E0= -.57069344E+03  d E =-.229890E-05  mag=     2.0000

  free  energy   TOTEN  =      -570.69344387 eV
  energy  without entropy=     -570.69344157  energy(sigma->0) =     -570.69344272

 spin component 1
 k-point     1 :       0.2300   -0.2300   -0.2500
  band No.  band energies     occupation
    235      -0.2497      1.00000
    236      -0.2322      1.00000
    237       0.1439      1.00000
    238       0.1616      1.00000
    239       0.1787      1.00000
    240       0.2156      1.00000
    241       2.8790      0.00000
    242       3.3683      0.00000
    243       3.3858      0.00000
    244       3.6545      0.00000
    245       4.3962      0.00000
    246       4.4064      0.00000
 spin component 2
 k-point     1 :       0.2300   -0.2300   -0.2500
  band No.  band energies     occupation
    233      -0.2701      1.00000
    234       0.1783      1.00000
    235       0.2698      1.00000
    236       0.2963      1.00000
    237       0.6728      1.00000
    238       0.7238      0.99998
    239       0.8404      0.00002
    240       1.5032      0.00000
    241       2.9936      0.00000
    242       3.4732      0.00000
    243       3.4793      0.00000
    244       3.7618      0.00000
```

This single point took 5 min of wall time on 16 CPU cores. Its potentials at the atoms were these, and are compared with those of the old charge's relaxed cell. Its atoms are F 1 to 32, Cu 33 to 41, Zn 42 to 48 and Cs 49 to 56.

```
       1 -82.6634       2 -83.0109       3 -82.7124       4 -82.4262       5 -81.9002
       6 -82.1989       7 -82.1874       8 -81.9442       9 -81.6959      10 -81.7274
      11 -83.0203      12 -83.3227      13 -83.3604      14 -81.8100      15 -81.8101
      16 -82.7244      17 -82.6781      18 -83.0158      19 -82.6926      20 -82.7262
      21 -81.9582      22 -81.9090      23 -81.9055      24 -81.8812      25 -81.7102
      26 -81.6126      27 -83.0081      28 -82.9857      29 -83.0016      30 -81.8386
      31 -81.8337      32 -82.2642      33 -75.0525      34 -75.0481      35 -74.8256
      36 -74.8488      37 -75.9846      38 -75.0197      39 -75.0329      40 -74.8049
      41 -74.8597      42 -41.2229      43 -41.2272      44 -41.7963      45 -41.1485
      46 -41.1516      47 -41.7612      48 -41.7951      49 -53.8639      50 -53.8619
      51 -54.0101      52 -54.0786      53 -53.8610      54 -53.8176      55 -53.9947
      56 -54.0902
```

Here p = 0.000, and C = 0.327 V with a scatter of 0.242 V, so the correction is 0.000 − 0.7619 × (0.000)² + 0.7619 × (1.000)² − (1.000)(0.327) − (+1)(0.000) = +0.435 eV. Charge +1 then relaxes by (−570.6934 + (0.435)) − (−570.8391 + (0.197)) = 0.38 eV.

At charge 0, with the atoms of charge +1, VASP ended with these iterations and levels, in eV.

```
       N       E                     dE             d eps       ncg     rms          rms(c)
DAV:   1    -0.569543154571E+03   -0.56954E+03   -0.10626E-04   560   0.831E-02    0.220E-02
DAV:   2    -0.569543161609E+03   -0.70382E-05   -0.10737E-04   576   0.424E-02    0.249E-02
DAV:   3    -0.569543168849E+03   -0.72400E-05   -0.28291E-05   576   0.216E-02
   1 F= -.56954317E+03 E0= -.56954317E+03  d E =-.351822E-14  mag=     1.0000

  free  energy   TOTEN  =      -569.54316885 eV
  energy  without entropy=     -569.54316885  energy(sigma->0) =     -569.54316885

 spin component 1
 k-point     1 :       0.2300   -0.2300   -0.2500
  band No.  band energies     occupation
    235       0.7953      1.00000
    236       0.8312      1.00000
    237       0.9075      1.00000
    238       1.1806      1.00000
    239       1.3622      1.00000
    240       1.4240      1.00000
    241       3.3646      0.00000
    242       3.8555      0.00000
    243       3.9485      0.00000
    244       4.2277      0.00000
    245       4.7363      0.00000
    246       4.7536      0.00000
 spin component 2
 k-point     1 :       0.2300   -0.2300   -0.2500
  band No.  band energies     occupation
    234       0.8141      1.00000
    235       0.8727      1.00000
    236       0.9494      1.00000
    237       1.2222      1.00000
    238       1.3710      1.00000
    239       1.4583      1.00000
    240       1.7435      0.00000
    241       3.3758      0.00000
    242       3.8858      0.00000
    243       3.9531      0.00000
    244       4.2381      0.00000
    245       4.7420      0.00000
```

This single point took 4 min of wall time on 16 CPU cores. Its potentials at the atoms were these, and are compared with those of the old charge's relaxed cell. Its atoms are F 1 to 32, Cu 33 to 41, Zn 42 to 48 and Cs 49 to 56.

```
       1 -82.5416       2 -82.8382       3 -82.5838       4 -82.1388       5 -82.1447
       6 -82.2827       7 -82.2502       8 -82.1693       9 -82.0391      10 -82.0085
      11 -82.8529      12 -83.0389      13 -83.0977      14 -81.9664      15 -82.0158
      16 -82.5680      17 -82.5669      18 -82.8609      19 -82.5927      20 -82.5436
      21 -82.1967      22 -82.1365      23 -82.1098      24 -82.1594      25 -82.0471
      26 -82.0159      27 -82.8072      28 -82.8050      29 -82.8293      30 -81.9475
      31 -82.0802      32 -81.9869      33 -74.4479      34 -74.4539      35 -73.9264
      36 -73.6955      37 -75.5817      38 -74.4105      39 -74.4108      40 -73.9277
      41 -73.7628      42 -41.5087      43 -41.5228      44 -41.8639      45 -41.4814
      46 -41.4719      47 -41.7944      48 -41.8678      49 -53.9161      50 -53.9048
      51 -54.2861      52 -54.3033      53 -53.8761      54 -53.9496      55 -54.3190
      56 -54.3388
```

Here p = −0.590, and C = −0.395 V with a scatter of 0.271 V, so the correction is 0.197 − 0.7619 × (0.410)² + 0.7619 × (−0.590)² − (−0.590)(−0.395) − (−1)(0.115) = +0.216 eV. Charge 0 then relaxes by (−569.5432 + (0.216)) − (−569.6858 + (0.000)) = 0.36 eV.

The level is the difference of the two formation energies, 2.29 − (1.61) = 0.68 eV above the valence band. It is doubtful, and so are its bands: at +1 a hole lies at the supercell's band edge, so it may be free, and that charge no state of its own. Between the two relaxed structures the atoms move by ΔQ = √(Σ m Δr²) = 2.75 amu^½ Å, and the furthest by 0.12 Å. ΔQ counts only the supercell's atoms, so the frequency takes the relaxation energies E′ before any correction, 0.146 eV at charge +1 and 0.143 eV at 0. Taking that one coordinate as harmonic, ħω = ħ√(2E′)/ΔQ is then 12.7 and 12.5 meV. The Huang–Rhys factors, the corrected energies over those, are 30.3 and 28.6. An emission band's width is √(8 ln 2) S_g ħω_g √(coth(ħω_e/2kT)/S_e), where g is the state that it ends in and e the one that it starts from.

| The carrier comes from or goes to the | Zero-phonon line (eV) | Absorption (eV) | Emission (eV) | Width at 300 K (eV) |
|---|---|---|---|---|
| conduction band | 3.13 − 0.68 = 2.46 | 2.46 + 0.38 = 2.84 ± 0.25 | 2.46 − 0.36 = 2.10 ± 0.24 | 0.31 |
| valence band | 0.68 | 0.68 + 0.36 = 1.04 ± 0.24 | 0.68 − 0.38 = 0.29 ± 0.25 | 0.35 |

## The F vacancy (+1/0)

Among the native defects, the two relaxed states gave these values.

| State | E_defect − E_perfect (eV) | Far atoms' constant (V) | E_corr (eV) | E_f against the pure elements, at E_F = 0 (eV) |
|---|---|---|---|---|
| F vacancy at +1 | 5.088 | 0.096 | 0.217 | 2.73 |
| F vacancy at 0 | 7.954 | 0.000 | 0.000 | 5.10 |

At charge +1, with the atoms of charge 0, VASP ended with these iterations and levels, in eV.

```
       N       E                     dE             d eps       ncg     rms          rms(c)
...
DAV:  21    -0.562932478850E+03   -0.19680E-01   -0.17043E-02   688   0.617E-01    0.968E-01
DAV:  22    -0.562930683888E+03    0.17950E-02   -0.37345E-03   584   0.359E-01    0.613E-01
DAV:  23    -0.562931335240E+03   -0.65135E-03   -0.33806E-03   528   0.354E-01    0.798E-01
DAV:  24    -0.562929512353E+03    0.18229E-02   -0.10599E-02   824   0.425E-01    0.154E-01
DAV:  25    -0.562929961420E+03   -0.44907E-03   -0.19249E-03   408   0.148E-01    0.307E-01
DAV:  26    -0.562929902593E+03    0.58827E-04   -0.16797E-04   272   0.108E-01
   1 F= -.56292990E+03 E0= -.56292748E+03  d E =-.484530E-02

  free  energy   TOTEN  =      -562.92990259 eV
  energy  without entropy=     -562.92505729  energy(sigma->0) =     -562.92747994

 k-point     1 :       0.2300   -0.2300   -0.2500
  band No.  band energies     occupation
    231      -0.0292      2.00000
    232       0.0287      2.00000
    233       0.0815      2.00000
    234       0.2911      2.00000
    235       0.6199      2.00000
    236       0.7458      1.92059
    237       0.7954      0.07941
    238       3.1013      0.00000
    239       3.2894      0.00000
    240       3.4138      0.00000
    241       3.9389      0.00000
    242       4.1487      0.00000
```

This single point took 3 min of wall time on 16 CPU cores. Its potentials at the atoms were these, and are compared with those of the old charge's relaxed cell. Its atoms are F 1 to 31, Cu 32 to 39, Zn 40 to 47 and Cs 48 to 55.

```
       1 -82.7642       2 -83.1628       3 -82.8406       4 -82.5700       5 -81.7936
       6 -82.1345       7 -82.0816       8 -82.1542       9 -81.9796      10 -81.9053
      11 -82.9601      12 -83.3798      13 -83.3771      14 -81.9065      15 -82.0749
      16 -82.7564      17 -82.9596      18 -82.8274      19 -82.6629      20 -82.1634
      21 -82.0188      22 -81.9859      23 -81.7881      24 -81.9778      25 -81.9386
      26 -83.1462      27 -82.8987      28 -82.9048      29 -81.8363      30 -81.9045
      31 -81.7658      32 -75.6763      33 -75.6746      34 -74.4823      35 -74.9504
      36 -74.8690      37 -74.8763      38 -74.4743      39 -74.5783      40 -41.3751
      41 -41.3789      42 -43.0227      43 -41.9193      44 -41.4923      45 -41.4880
      46 -41.6465      47 -41.9148      48 -53.8052      49 -53.9402      50 -54.3479
      51 -54.1961      52 -53.8033      53 -53.9840      54 -54.3794      55 -54.1919
```

Here p = 0.000, and C = 0.371 V with a scatter of 0.294 V, so the correction is 0.000 − 0.7619 × (0.000)² + 0.7619 × (1.000)² − (1.000)(0.371) − (+1)(0.000) = +0.391 eV. Charge +1 then relaxes by (−562.9275 + (0.391)) − (−564.9183 + (0.217)) = 2.17 eV.

At charge 0, with the atoms of charge +1, VASP ended with these iterations and levels, in eV.

```
       N       E                     dE             d eps       ncg     rms          rms(c)
DAV:   1    -0.561794002586E+03   -0.56179E+03   -0.74243E-04   584   0.198E-01    0.682E-02
DAV:   2    -0.561793970893E+03    0.31693E-04   -0.20839E-04   576   0.570E-02    0.637E-02
DAV:   3    -0.561793965330E+03    0.55637E-05   -0.74514E-05   576   0.273E-02
   1 F= -.56179397E+03 E0= -.56179397E+03  d E =-.294787E-14  mag=     1.0000

  free  energy   TOTEN  =      -561.79396533 eV
  energy  without entropy=     -561.79396533  energy(sigma->0) =     -561.79396533

 spin component 1
 k-point     1 :       0.2300   -0.2300   -0.2500
  band No.  band energies     occupation
    232       0.6336      1.00000
    233       0.8998      1.00000
    234       0.9674      1.00000
    235       1.1393      1.00000
    236       1.2587      1.00000
    237       3.1666      1.00000
    238       3.7481      0.00000
    239       3.7758      0.00000
    240       3.9578      0.00000
    241       4.3388      0.00000
    242       4.5731      0.00000
    243       4.5982      0.00000
 spin component 2
 k-point     1 :       0.2300   -0.2300   -0.2500
  band No.  band energies     occupation
    231       0.6296      1.00000
    232       0.6589      1.00000
    233       1.1000      1.00000
    234       1.1065      1.00000
    235       1.2718      1.00000
    236       1.3799      1.00000
    237       3.3025      0.00000
    238       3.8928      0.00000
    239       3.9137      0.00000
    240       4.0677      0.00000
    241       4.4015      0.00000
    242       4.6430      0.00000
```

This single point took 4 min of wall time on 16 CPU cores. Its potentials at the atoms were these, and are compared with those of the old charge's relaxed cell. Its atoms are F 1 to 31, Cu 32 to 39, Zn 40 to 47 and Cs 48 to 55.

```
       1 -82.5497       2 -82.7462       3 -82.5511       4 -82.7166       5 -82.2331
       6 -82.2858       7 -82.2822       8 -82.4888       9 -82.2836      10 -82.1728
      11 -82.6661      12 -82.7358      13 -82.7340      14 -82.3739      15 -82.6525
      16 -82.5445      17 -82.6599      18 -82.5468      19 -82.6125      20 -82.4938
      21 -82.4638      22 -82.4668      23 -82.2298      24 -82.2837      25 -82.7666
      26 -82.7490      27 -82.7513      28 -82.7554      29 -82.1735      30 -82.3750
      31 -82.4218      32 -74.2364      33 -74.2350      34 -73.8581      35 -74.1762
      36 -74.1929      37 -74.1956      38 -73.8505      39 -73.7903      40 -41.6309
      41 -41.6356      42 -41.8756      43 -41.8580      44 -42.1236      45 -42.1296
      46 -41.9008      47 -41.8572      48 -53.9202      49 -53.9419      50 -54.4917
      51 -54.4500      52 -53.9211      53 -54.0538      54 -54.5765      55 -54.4458
```

Here p = −0.590, and C = −0.338 V with a scatter of 0.230 V, so the correction is 0.217 − 0.7619 × (0.410)² + 0.7619 × (−0.590)² − (−0.590)(−0.338) − (−1)(0.096) = +0.250 eV. Charge 0 then relaxes by (−561.7940 + (0.250)) − (−562.0524 + (0.000)) = 0.51 eV. At these atoms the electron is spread widely enough to count as a band's, so the defect's own relaxation energy may be larger than this.

The level is the difference of the two formation energies, 5.10 − (2.73) = 2.37 eV above the valence band. Charge 0 is never the lowest, so it is metastable. No band shape: the two structures differ by up to 2.4 Å, by a rebuilding or a change of site, so absorption and emission needn't belong to one cycle. A carrier spread out at the other charge's atoms, so the marked energies may be only bounds, with no band shape.

| The carrier comes from or goes to the | Zero-phonon line (eV) | Absorption (eV) | Emission (eV) | Width at 300 K (eV) |
|---|---|---|---|---|
| conduction band | 3.13 − 2.37 = 0.76 | 0.76 + 2.17 = 2.93 ± 0.30 | 0.76 − 0.51 = 0.26 ± 0.15 or less |  |
| valence band | 2.37 | 2.37 + 0.51 = 2.88 ± 0.15 or more | 2.37 − 2.17 = 0.21 ± 0.30 |  |

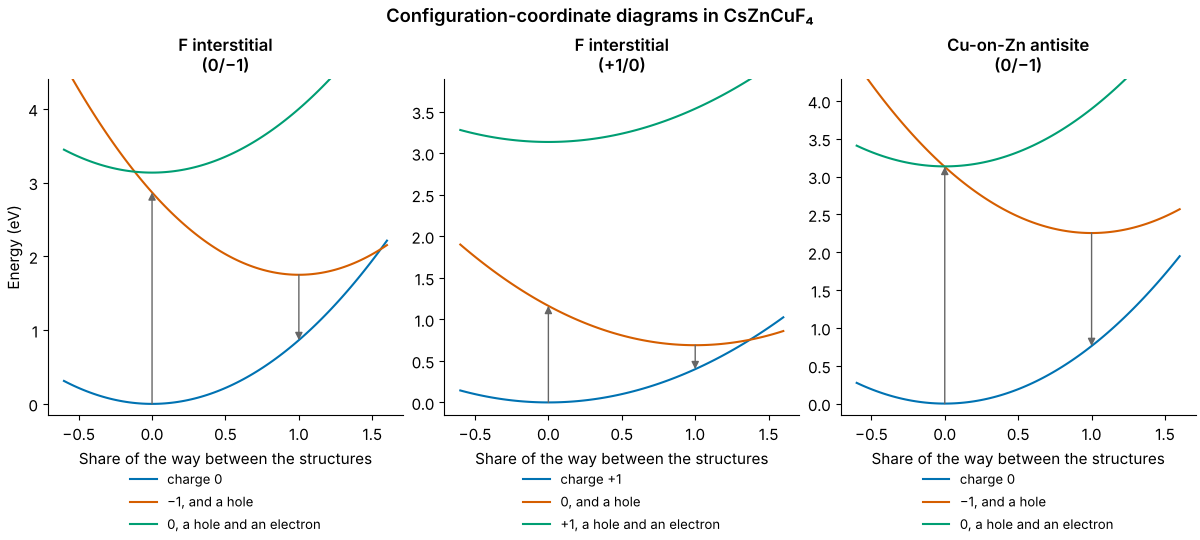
For three transitions that have a band shape, each charge state's energy along the straight line between the two relaxed structures, drawn as a parabola through its two calculated points. The arrow up is absorption of an electron from the valence band into the defect, and any arrow down is emission as a hole is caught. The green curve is the blue one raised by the gap.

## Limits

Only two points fix each parabola, so a large change of structure is described roughly. No transition's strength was calculated, nor the rate at which it would pass without light, so these are where bands would lie and not how bright they would be. An absorption above the gap would be hidden by the crystal's own. The error bars leave out the cell's size and the functional.
